# Field gradients at the nuclei: Cs2SrRhCl7, polymorph S1

The nominal charges in Cs2SrRhCl7 are Cs +1, Sr +2, Rh +3 and Cl -1.

A nucleus with a spin above 1/2 isn't spherical, so its energy depends on its direction in the gradient of the electric field at its site. That gradient is a traceless tensor, zero at a cubic site, and comes mostly from the atom's own p and d electrons close to the nucleus. It is therefore a sensitive mark of how a site is bonded. Its principal values are ordered so that |Vxx| ≤ |Vyy| ≤ |Vzz|, and it is described by Vzz and the asymmetry η = |Vxx − Vyy|/|Vzz|. The sign of Vzz means little where η is near 1.

VASP finds the tensor from the all-electron density that the PAW method rebuilds inside each atom. The structures are held as they were relaxed in r²SCAN+rVV10, and the dispersion term, which hardly touches the density, is left out here. Each run is made in r²SCAN and again in LAK, a meta-GGA of another design, and the difference is the error bar. Each functional has its own zero of total energy, so the two energies can't be compared. The bar shows how far a value hangs on the functional, and leaves out the error of the structure, vibrations and spin–orbit coupling. Like atoms' values are averaged. A gradient under 0.005×10²¹ V/m² is within the numerical noise, and gets no η or coupling.

The coupling C_Q = eQVzz/h sets the levels of H = h C_Q [3Iz² − I(I + 1) + η(Ix² − Iy²)]/(4I(2I − 1)), whose transitions in no magnetic field are the lines of quadrupole resonance. Nuclear constants, which are inputs: ³⁵Cl, spin 3/2, Q = -81.7 mb; ⁸⁷Sr, spin 9/2, Q = 305 mb; ¹³³Cs, spin 7/2, Q = -3.43 mb. The usual NMR nuclei of Rh have no quadrupole moment, so their gradients split no NMR line.

Ordering of polymorph S1: S1, P21, 22 atoms, standing for orderings with 100% of the polymorph's weight at 300 K.

For reference, Cs3Rh2Cl9 and CsSr2Cl5 are relaxed in the same way and put through the same calculation. They made up the lowest mixture of competing phases at 0 K in the learned potential of the structure search. DFT may favour another mixture, so a sample that split could hold other phases, with other spectra.

## Cs2SrRhCl7, polymorph S1

Within 0.02 Å its space group is P21, and its cell of 22 atoms has these vectors in Å, which fix x, y and z: a₁ = (6.7309, 0.0000, -0.0084); a₂ = (0.0000, 7.2506, 0.0000); a₃ = (-3.2884, 0.0000, 13.2954). Each atom's number in VASP's tables for this cell (a supercell has its own), its site and its fractional coordinates are:

```
  1 Cl1   0.73831 0.24962 0.97573
  2 Cl2   0.40063 0.48262 0.80397
  3 Cl3   0.54694 0.25600 0.62188
  4 Cl2   0.59937 0.98262 0.19603
  5 Cl4   0.89248 0.48198 0.79845
  6 Cl1   0.26169 0.74962 0.02427
  7 Cl4   0.10752 0.98198 0.20155
  8 Cl5   0.60258 0.52424 0.19977
  9 Cl6   0.89194 0.02518 0.79444
 10 Cl7   0.01166 0.56643 0.52585
 11 Cl5   0.39742 0.02424 0.80023
 12 Cl6   0.10806 0.52518 0.20556
 13 Cl7   0.98834 0.06643 0.47415
 14 Cl3   0.45306 0.75600 0.37812
 15 Sr1   0.08583 0.26072 0.66319
 16 Sr1   0.91417 0.76072 0.33681
 17 Rh1   0.64579 0.25310 0.80033
 18 Rh1   0.35421 0.75310 0.19967
 19 Cs1   0.74622 0.75236 0.98960
 20 Cs1   0.25378 0.25236 0.01040
 21 Cs2   0.44675 0.25065 0.37435
 22 Cs2   0.55325 0.75065 0.62565
```

| Site | Atoms in the cell | Neighbours (within 1.2 times either atom's nearest, as they are or scaled by covalent radii, with no atom but hydrogen between; a cation among anions lists only those) |
| --- | --- | --- |
| Cl1 | 2 | 1 Rh at 2.33 Å; 4 Cs at 3.39–3.65 Å |
| Cl2 | 2 | 1 Rh at 2.35 Å; 1 Sr at 2.97 Å; 3 Cs at 3.47–3.62 Å |
| Cl3 | 2 | 1 Rh at 2.37 Å; 1 Sr at 3.29 Å; 3 Cs at 3.29–3.66 Å |
| Cl4 | 2 | 1 Rh at 2.35 Å; 1 Sr at 2.98 Å; 3 Cs at 3.46–3.70 Å |
| Cl5 | 2 | 1 Rh at 2.36 Å; 1 Sr at 2.99 Å; 3 Cs at 3.46–3.65 Å |
| Cl6 | 2 | 1 Rh at 2.36 Å; 1 Sr at 3.00 Å; 3 Cs at 3.46–3.73 Å |
| Cl7 | 2 | 2 Sr at 2.87–2.88 Å; 2 Cs at 3.81–3.90 Å |
| Sr1 | 2 | 7 Cl at 2.87–3.29 Å |
| Rh1 | 2 | 6 Cl at 2.33–2.37 Å |
| Cs1 | 2 | 12 Cl at 3.39–3.73 Å |
| Cs2 | 2 | 9 Cl at 3.29–3.90 Å |

The main run is in r²SCAN, on a 4×3×2 mesh of k-points. Its settings, its last cycles and its gradients are:

```
ENCUT = 600
LASPH = True
EDIFF = 4.4e-06
ISMEAR = 0
SIGMA = 0.03
METAGGA = R2SCAN
LEFG = True

       N       E                     dE             d eps       ncg     rms          rms(c)
DAV:   7    -0.320840935898E+03    0.65024E-05   -0.12627E-04  4176   0.640E-02    0.147E-01
DAV:   8    -0.320840943993E+03   -0.80944E-05   -0.74646E-05  3936   0.437E-02    0.372E-02
DAV:   9    -0.320840943262E+03    0.73065E-06   -0.40851E-06  1992   0.100E-02
   1 F= -.32084094E+03 E0= -.32084094E+03  d E =-.303248E-82

Electric field gradients (V/A^2)
---------------------------------------------------------------------
 ion       V_xx      V_yy      V_zz      V_xy      V_xz      V_yz
---------------------------------------------------------------------
   1    -107.882  -100.959   208.841    -0.119     5.329    -3.145
   2      43.604    42.249   -85.853  -125.993    11.985    11.015
   3     -48.072   -92.307   140.379    -0.230     8.092    -1.354
   4      43.604    42.249   -85.853   125.993    11.985   -11.015
   5      45.311    41.017   -86.328   125.497   -17.763     5.835
   6    -107.882  -100.959   208.841     0.119     5.329     3.145
   7      45.311    41.017   -86.328  -125.497   -17.763    -5.835
   8      43.890    39.898   -83.787  -124.777    17.301     6.638
   9      45.232    38.053   -83.286  -124.034   -23.832    -1.139
  10      -1.448   -14.905    16.354     0.840     0.467   -24.944
  11      43.890    39.898   -83.787   124.777    17.301    -6.638
  12      45.232    38.053   -83.286   124.034   -23.832     1.139
  13      -1.448   -14.905    16.354    -0.840     0.467    24.944
  14     -48.072   -92.307   140.379     0.230     8.092     1.354
  15      52.107    -7.939   -44.168     0.422     2.639     4.709
  16      52.107    -7.939   -44.168    -0.422     2.639    -4.709
  17       0.600     0.505    -1.106    -0.285     0.086     0.495
  18       0.600     0.505    -1.106     0.285     0.086    -0.495
  19     -44.175    10.307    33.869     0.162     2.428    -4.722
  20     -44.175    10.307    33.869    -0.162     2.428     4.722
  21      26.718    -2.555   -24.163     1.812    -2.377     7.993
  22      26.718    -2.555   -24.163    -1.812    -2.377    -7.993
```

For an error bar it is repeated in LAK, on a 4×3×2 mesh of k-points. Its settings, its last cycles and its gradients are:

```
ENCUT = 600
LASPH = True
EDIFF = 4.4e-06
ISMEAR = 0
SIGMA = 0.03
METAGGA = LAK
LEFG = True

       N       E                     dE             d eps       ncg     rms          rms(c)
DAV:   7     0.180373544919E+03   -0.18961E-03   -0.16057E-03  3244   0.143E-01    0.173E-01
DAV:   8     0.180373526435E+03   -0.18484E-04   -0.14291E-04  4144   0.487E-02    0.152E-01
DAV:   9     0.180373522125E+03   -0.43101E-05   -0.23569E-05  3168   0.322E-02
   1 F= 0.18037352E+03 E0= 0.18037352E+03  d E =-.186728E-20

Electric field gradients (V/A^2)
---------------------------------------------------------------------
 ion       V_xx      V_yy      V_zz      V_xy      V_xz      V_yz
---------------------------------------------------------------------
   1    -102.810   -93.509   196.319    -0.126     5.102    -2.848
   2      39.599    39.512   -79.111  -117.801    11.540    10.103
   3     -40.962   -84.882   125.845    -0.203     7.540    -1.256
   4      39.599    39.512   -79.111   117.801    11.540   -10.103
   5      40.959    38.170   -79.129   117.262   -16.866     5.335
   6    -102.810   -93.509   196.319     0.126     5.102     2.848
   7      40.959    38.170   -79.129  -117.262   -16.866    -5.335
   8      39.499    36.929   -76.427  -116.534    16.996     5.977
   9      40.540    34.944   -75.484  -115.761   -23.091    -0.957
  10       1.165   -16.094    14.930     1.027     0.125   -19.976
  11      39.499    36.929   -76.427   116.534    16.996    -5.977
  12      40.540    34.944   -75.484   115.761   -23.091     0.957
  13       1.165   -16.094    14.930    -1.027     0.125    19.976
  14     -40.962   -84.882   125.845     0.203     7.540     1.256
  15      49.071    -9.049   -40.021     0.393     2.298     4.046
  16      49.071    -9.049   -40.021    -0.393     2.298    -4.046
  17       0.383    -0.144    -0.240    -0.263     0.143     0.334
  18       0.383    -0.144    -0.240     0.263     0.143    -0.334
  19     -48.556    12.799    35.758     0.187     2.725    -5.547
  20     -48.556    12.799    35.758    -0.187     2.725     5.547
  21      33.700    -1.818   -31.881     2.001    -2.167     8.212
  22      33.700    -1.818   -31.881    -2.001    -2.167    -8.212
```

At Sr1, atom 15 of the table, the tensor's principal values are -7.35, -44.84 and 52.18 V/Å². As 1 V/Å² is 10²⁰ V/m², Vzz = 5.218×10²¹ V/m², and η = |-0.735 − (-4.484)|/5.218 = 0.72. Its coupling is C_Q = eQVzz/h = 0.02418 × (305) × (5.218) = 38.485 MHz.

| Site | Atoms | Vzz (10²¹ V/m²) | η |
| --- | --- | --- | --- |
| Cl1 | 2 | +20.896 ± 1.253 | 0.03 ± 0.01 |
| Cl2 | 2 | +16.892 ± 1.156 | 0.19 ± <0.01 |
| Cl3 | 2 | +14.073 ± 1.454 | 0.31 ± 0.03 |
| Cl4 | 2 | +16.897 ± 1.184 | 0.20 ± <0.01 |
| Cl5 | 2 | +16.692 ± 1.190 | 0.20 ± 0.01 |
| Cl6 | 2 | +16.680 ± 1.216 | 0.21 ± 0.01 |
| Cl7 | 2 | +3.016 ± 0.425 | 0.91 ± <0.01 |
| Sr1 | 2 | +5.218 ± 0.305 | 0.72 ± 0.07 |
| Rh1 | 2 | -0.126 ± 0.065 | 0.40 ± 0.22 |
| Cs1 | 2 | -4.425 ± 0.439 | 0.58 ± 0.05 |
| Cs2 | 2 | -2.695 ± 0.713 | 1.00 ± 0.01 |

| Site | Nucleus | C_Q (MHz) | Lines with no applied or hyperfine field (MHz) |
| --- | --- | --- | --- |
| Cl1 | ³⁵Cl | -41.3 ± 2.5 | 20.6 |
| Cl2 | ³⁵Cl | -33.4 ± 2.3 | 16.8 |
| Cl3 | ³⁵Cl | -27.80 ± 2.87 | 14.12 |
| Cl4 | ³⁵Cl | -33.4 ± 2.3 | 16.8 |
| Cl5 | ³⁵Cl | -33.0 ± 2.4 | 16.6 |
| Cl6 | ³⁵Cl | -33.0 ± 2.4 | 16.6 |
| Cl7 | ³⁵Cl | -5.96 ± 0.84 | 3.36 |
| Sr1 | ⁸⁷Sr | +38.5 ± 2.2 | 4.6, 3.3, 4.3, 6.1 |
| Cs1 | ¹³³Cs | +0.367 ± 0.036 | 0.047, 0.048, 0.076 |
| Cs2 | ¹³³Cs | +0.223 ± 0.059 | 0.043, 0.030, 0.043 |

## Cs3Rh2Cl9, a competing phase

Within 0.02 Å its space group is P63/mmc, and its cell of 28 atoms has these vectors in Å, which fix x, y and z: a₁ = (7.1320, 0.0000, 0.0000); a₂ = (-3.5660, 6.1765, 0.0000); a₃ = (0.0000, 0.0000, 17.7815). Each atom's number in VASP's tables for this cell (a supercell has its own), its site and its fractional coordinates are:

```
  1 Cl1   0.48393 0.96786 0.75000
  2 Cl1   0.03214 0.51607 0.75000
  3 Cl1   0.48393 0.51607 0.75000
  4 Cl1   0.51607 0.03214 0.25000
  5 Cl1   0.96786 0.48393 0.25000
  6 Cl1   0.51607 0.48393 0.25000
  7 Cl2   0.17857 0.35713 0.90934
  8 Cl2   0.64286 0.82143 0.90934
  9 Cl2   0.17857 0.82143 0.90934
 10 Cl2   0.82143 0.64286 0.09065
 11 Cl2   0.35713 0.17857 0.09065
 12 Cl2   0.82143 0.17857 0.09065
 13 Cl2   0.82143 0.64286 0.40935
 14 Cl2   0.35713 0.17857 0.40935
 15 Cl2   0.82143 0.17857 0.40935
 16 Cl2   0.17857 0.35713 0.59066
 17 Cl2   0.64286 0.82143 0.59066
 18 Cl2   0.17857 0.82143 0.59066
 19 Rh1   0.66667 0.33333 0.16359
 20 Rh1   0.33333 0.66667 0.83641
 21 Rh1   0.33333 0.66667 0.66359
 22 Rh1   0.66667 0.33333 0.33641
 23 Cs1   0.00000 0.00000 0.75000
 24 Cs1   0.00000 0.00000 0.25000
 25 Cs2   0.66667 0.33333 0.92323
 26 Cs2   0.33333 0.66667 0.07677
 27 Cs2   0.33333 0.66667 0.42323
 28 Cs2   0.66667 0.33333 0.57677
```

| Site | Atoms in the cell | Neighbours (within 1.2 times either atom's nearest, as they are or scaled by covalent radii, with no atom but hydrogen between; a cation among anions lists only those) |
| --- | --- | --- |
| Cl1 | 6 | 2 Rh at 2.41 Å; 4 Cs at 3.57–3.82 Å |
| Cl2 | 12 | 1 Rh at 2.31 Å; 4 Cs at 3.54–3.59 Å |
| Rh1 | 4 | 6 Cl at 2.31–2.41 Å |
| Cs1 | 2 | 12 Cl at 3.57–3.59 Å |
| Cs2 | 4 | 12 Cl at 3.54–3.82 Å |

The main run is in r²SCAN, on a 4×4×2 mesh of k-points. Its settings, its last cycles and its gradients are:

```
ENCUT = 600
LASPH = True
EDIFF = 5.6e-06
ISMEAR = 0
SIGMA = 0.03
METAGGA = R2SCAN
LEFG = True

       N       E                     dE             d eps       ncg     rms          rms(c)
DAV:   7    -0.405160534374E+03   -0.36863E-04   -0.20033E-04  3430   0.522E-02    0.517E-02
DAV:   8    -0.405160556263E+03   -0.21889E-04   -0.28720E-05  2480   0.188E-02    0.195E-02
DAV:   9    -0.405160551605E+03    0.46577E-05   -0.33963E-06  1680   0.120E-02
   1 F= -.40516055E+03 E0= -.40516055E+03  d E =-.447691E-20

Electric field gradients (V/A^2)
---------------------------------------------------------------------
 ion       V_xx      V_yy      V_zz      V_xy      V_xz      V_yz
---------------------------------------------------------------------
   1    -152.200    82.841    69.359    -0.000    -0.000    -0.000
   2      24.081   -93.440    69.359   101.776    -0.000    -0.000
   3      24.081   -93.440    69.359  -101.776    -0.000    -0.000
   4    -152.200    82.841    69.359    -0.001    -0.000    -0.000
   5      24.081   -93.440    69.359   101.775    -0.000    -0.000
   6      24.081   -93.440    69.359  -101.777    -0.000    -0.000
   7    -111.028   123.984   -12.956    -0.001     0.000  -152.232
   8      65.232   -52.275   -12.956   101.763   131.836    76.115
   9      65.232   -52.276   -12.956  -101.765  -131.836    76.116
  10    -111.027   123.984   -12.956    -0.001    -0.000  -152.231
  11      65.232   -52.276   -12.956   101.763   131.837    76.116
  12      65.232   -52.276   -12.956  -101.765  -131.836    76.116
  13    -111.027   123.984   -12.956    -0.001    -0.000   152.231
  14      65.232   -52.276   -12.956   101.763  -131.837   -76.116
  15      65.232   -52.276   -12.956  -101.765   131.836   -76.116
  16    -111.028   123.984   -12.956    -0.001    -0.000   152.232
  17      65.232   -52.275   -12.956   101.763  -131.836   -76.116
  18      65.232   -52.276   -12.956  -101.765   131.836   -76.116
  19       5.223     5.227   -10.450     0.003     0.000    -0.000
  20       5.223     5.227   -10.450     0.003     0.000    -0.000
  21       5.223     5.227   -10.450     0.003    -0.000    -0.000
  22       5.223     5.227   -10.450     0.003    -0.000    -0.000
  23      13.024    13.025   -26.049     0.000    -0.000    -0.000
  24      13.024    13.025   -26.049     0.001    -0.000    -0.000
  25     -23.307   -23.307    46.615     0.000    -0.000    -0.000
  26     -23.307   -23.307    46.615    -0.000    -0.000     0.000
  27     -23.307   -23.307    46.615    -0.000     0.000    -0.000
  28     -23.307   -23.307    46.615     0.000     0.000     0.000
```

For an error bar it is repeated in LAK, on a 4×4×2 mesh of k-points. Its settings, its last cycles and its gradients are:

```
ENCUT = 600
LASPH = True
EDIFF = 5.6e-06
ISMEAR = 0
SIGMA = 0.03
METAGGA = LAK
LEFG = True

       N       E                     dE             d eps       ncg     rms          rms(c)
DAV:   7     0.267767639565E+03   -0.59114E-04   -0.20506E-04  3830   0.741E-02    0.141E-01
DAV:   8     0.267767601125E+03   -0.38440E-04   -0.12573E-04  2780   0.417E-02    0.171E-02
DAV:   9     0.267767597527E+03   -0.35983E-05   -0.77019E-06  1800   0.158E-02
   1 F= 0.26776760E+03 E0= 0.26776760E+03  d E =-.217375E-33

Electric field gradients (V/A^2)
---------------------------------------------------------------------
 ion       V_xx      V_yy      V_zz      V_xy      V_xz      V_yz
---------------------------------------------------------------------
   1    -140.767    78.131    62.636    -0.000     0.000    -0.000
   2      23.407   -86.043    62.636    94.786    -0.000    -0.000
   3      23.407   -86.043    62.636   -94.786    -0.000    -0.000
   4    -140.768    78.131    62.636    -0.001     0.000    -0.000
   5      23.407   -86.043    62.636    94.785    -0.000    -0.000
   6      23.407   -86.043    62.636   -94.786    -0.000    -0.000
   7    -104.447   116.471   -12.024    -0.001     0.000  -143.452
   8      61.242   -49.218   -12.024    95.660   124.232    71.726
   9      61.242   -49.218   -12.024   -95.662  -124.233    71.726
  10    -104.446   116.471   -12.024    -0.001    -0.000  -143.451
  11      61.242   -49.218   -12.024    95.660   124.233    71.726
  12      61.242   -49.219   -12.024   -95.662  -124.233    71.726
  13    -104.446   116.471   -12.024    -0.001     0.000   143.451
  14      61.242   -49.218   -12.024    95.660  -124.233   -71.726
  15      61.242   -49.219   -12.024   -95.662   124.233   -71.726
  16    -104.447   116.471   -12.024    -0.001    -0.000   143.452
  17      61.242   -49.218   -12.024    95.660  -124.232   -71.726
  18      61.242   -49.218   -12.024   -95.662   124.233   -71.726
  19       4.824     4.828    -9.652     0.003    -0.000    -0.000
  20       4.824     4.828    -9.652     0.003    -0.000    -0.000
  21       4.824     4.828    -9.652     0.003    -0.000    -0.000
  22       4.824     4.828    -9.652     0.003    -0.000    -0.000
  23      12.946    12.946   -25.892     0.000     0.000     0.000
  24      12.946    12.946   -25.892     0.000     0.000     0.000
  25     -24.489   -24.489    48.977    -0.000    -0.000    -0.000
  26     -24.489   -24.489    48.977    -0.000    -0.000     0.000
  27     -24.489   -24.489    48.977    -0.000     0.000    -0.000
  28     -24.489   -24.489    48.977    -0.000     0.000     0.000
```

At Cl2, atom 7 of the table, the tensor's principal values are -111.03, -111.41 and 222.44 V/Å². As 1 V/Å² is 10²⁰ V/m², Vzz = 22.244×10²¹ V/m², and η = |-11.103 − (-11.141)|/22.244 = 0.00. Its coupling is C_Q = eQVzz/h = 0.02418 × (-81.7) × (22.244) = -43.942 MHz.

| Site | Atoms | Vzz (10²¹ V/m²) | η |
| --- | --- | --- | --- |
| Cl1 | 6 | -15.220 ± 1.143 | 0.09 ± 0.02 |
| Cl2 | 12 | +22.244 ± 1.303 | 0.00 ± <0.01 |
| Rh1 | 4 | -1.045 ± 0.080 | 0.00 ± <0.01 |
| Cs1 | 2 | -2.605 ± 0.016 | 0.00 ± <0.01 |
| Cs2 | 4 | +4.662 ± 0.236 | 0.00 ± <0.01 |

| Site | Nucleus | C_Q (MHz) | Lines with no applied or hyperfine field (MHz) |
| --- | --- | --- | --- |
| Cl1 | ³⁵Cl | +30.1 ± 2.3 | 15.1 |
| Cl2 | ³⁵Cl | -43.9 ± 2.6 | 22.0 |
| Cs1 | ¹³³Cs | +0.216 ± 0.001 | 0.015, 0.031, 0.046 |
| Cs2 | ¹³³Cs | -0.387 ± 0.020 | 0.028, 0.055, 0.083 |

## CsSr2Cl5, a competing phase

Within 0.02 Å its space group is P21/c, and its cell of 32 atoms has these vectors in Å, which fix x, y and z: a₁ = (0.0000, -7.9608, 0.0000); a₂ = (-9.1654, 0.0000, 0.0014); a₃ = (0.0683, 0.0000, -12.6833). Each atom's number in VASP's tables for this cell (a supercell has its own), its site and its fractional coordinates are:

```
  1 Cl1   0.67412 0.03517 0.07191
  2 Cl1   0.32588 0.96483 0.92808
  3 Cl1   0.17412 0.96483 0.42808
  4 Cl1   0.82588 0.03517 0.57191
  5 Cl2   0.33929 0.70483 0.18511
  6 Cl2   0.66070 0.29517 0.81489
  7 Cl2   0.83930 0.29517 0.31489
  8 Cl2   0.16070 0.70483 0.68511
  9 Cl3   0.81302 0.71655 0.28386
 10 Cl3   0.18698 0.28345 0.71614
 11 Cl3   0.31302 0.28345 0.21614
 12 Cl3   0.68698 0.71655 0.78386
 13 Cl4   0.94833 0.70533 0.00275
 14 Cl4   0.05167 0.29467 0.99725
 15 Cl4   0.44833 0.29467 0.49725
 16 Cl4   0.55167 0.70533 0.50275
 17 Cl5   0.16249 0.54009 0.40150
 18 Cl5   0.83751 0.45991 0.59850
 19 Cl5   0.66249 0.45991 0.09850
 20 Cl5   0.33751 0.54009 0.90150
 21 Sr1   0.52861 0.50033 0.32291
 22 Sr1   0.47139 0.49967 0.67709
 23 Sr1   0.02861 0.49967 0.17709
 24 Sr1   0.97139 0.50033 0.82291
 25 Sr2   0.56721 0.74414 0.00681
 26 Sr2   0.43279 0.25586 0.99319
 27 Sr2   0.06721 0.25586 0.49319
 28 Sr2   0.93279 0.74414 0.50681
 29 Cs1   0.56083 0.00932 0.33372
 30 Cs1   0.43917 0.99068 0.66628
 31 Cs1   0.06083 0.99068 0.16628
 32 Cs1   0.93917 0.00932 0.83372
```

| Site | Atoms in the cell | Neighbours (within 1.2 times either atom's nearest, as they are or scaled by covalent radii, with no atom but hydrogen between; a cation among anions lists only those) |
| --- | --- | --- |
| Cl1 | 4 | 2 Sr at 2.91–2.97 Å; 3 Cs at 3.33–3.69 Å; 1 Cl at 3.38 Å |
| Cl2 | 4 | 3 Sr at 2.92–3.11 Å; 1 Cl at 3.44 Å; 1 Cs at 3.44 Å; 1 Cs at 3.79 Å |
| Cl3 | 4 | 3 Sr at 2.95–3.05 Å; 2 Cs at 3.41–3.53 Å; 2 Cl at 3.47–3.53 Å |
| Cl4 | 4 | 3 Sr at 2.95–3.06 Å; 2 Cl at 3.43–3.47 Å; 2 Cs at 3.45–3.53 Å |
| Cl5 | 4 | 4 Sr at 2.93–3.10 Å; 3 Cl at 3.43–3.53 Å |
| Sr1 | 4 | 8 Cl at 2.95–3.11 Å |
| Sr2 | 4 | 7 Cl at 2.91–3.06 Å |
| Cs1 | 4 | 9 Cl at 3.33–3.79 Å |

The main run is in r²SCAN, on a 3×3×2 mesh of k-points. Its settings, its last cycles and its gradients are:

```
ENCUT = 600
LASPH = True
EDIFF = 6.4e-06
ISMEAR = 0
SIGMA = 0.03
METAGGA = R2SCAN
LEFG = True

       N       E                     dE             d eps       ncg     rms          rms(c)
DAV:   6    -0.473057474893E+03   -0.17264E-04   -0.18151E-04  3435   0.340E-02    0.428E-02
DAV:   7    -0.473057490882E+03   -0.15990E-04   -0.24986E-05  2850   0.161E-02    0.215E-02
DAV:   8    -0.473057496616E+03   -0.57337E-05   -0.92458E-06  2355   0.956E-03
   1 F= -.47305750E+03 E0= -.47305750E+03  d E =-.306588E-29

Electric field gradients (V/A^2)
---------------------------------------------------------------------
 ion       V_xx      V_yy      V_zz      V_xy      V_xz      V_yz
---------------------------------------------------------------------
   1      15.240   -12.306    -2.935   -11.232    -3.041    -7.906
   2      15.240   -12.306    -2.935   -11.232    -3.041    -7.906
   3      15.240   -12.306    -2.935    11.232    -3.041     7.906
   4      15.240   -12.306    -2.935    11.232    -3.041     7.906
   5       1.157    12.448   -13.604    14.005   -10.237     5.352
   6       1.157    12.448   -13.604    14.005   -10.237     5.352
   7       1.157    12.448   -13.604   -14.005   -10.237    -5.352
   8       1.157    12.448   -13.604   -14.005   -10.237    -5.352
   9       4.715    -2.591    -2.124     7.466     4.734    -0.270
  10       4.715    -2.591    -2.124     7.466     4.734    -0.270
  11       4.715    -2.591    -2.124    -7.466     4.734     0.270
  12       4.715    -2.591    -2.124    -7.466     4.734     0.270
  13       1.009    -8.783     7.774   -14.397     3.025     6.411
  14       1.009    -8.783     7.774   -14.397     3.025     6.411
  15       1.009    -8.783     7.774    14.397     3.025    -6.411
  16       1.009    -8.783     7.774    14.397     3.025    -6.411
  17      -7.437    -0.279     7.716    -5.828     5.629   -11.599
  18      -7.437    -0.279     7.716    -5.828     5.629   -11.599
  19      -7.437    -0.279     7.716     5.828     5.629    11.599
  20      -7.437    -0.279     7.716     5.828     5.629    11.599
  21       0.439    13.624   -14.063   -12.201    -3.219     7.470
  22       0.439    13.624   -14.063   -12.201    -3.219     7.470
  23       0.439    13.624   -14.063    12.201    -3.219    -7.470
  24       0.439    13.624   -14.063    12.201    -3.219    -7.470
  25     -23.903    -0.448    24.351    -1.807     0.164     4.606
  26     -23.903    -0.448    24.351    -1.807     0.164     4.606
  27     -23.903    -0.448    24.351     1.807     0.164    -4.606
  28     -23.903    -0.448    24.351     1.807     0.164    -4.606
  29     -21.430     9.310    12.120    -3.093     1.262    38.605
  30     -21.430     9.310    12.120    -3.093     1.262    38.605
  31     -21.430     9.310    12.120     3.093     1.262   -38.605
  32     -21.430     9.310    12.120     3.093     1.262   -38.605
```

For an error bar it is repeated in LAK, on a 3×3×2 mesh of k-points. Its settings, its last cycles and its gradients are:

```
ENCUT = 600
LASPH = True
EDIFF = 6.4e-06
ISMEAR = 0
SIGMA = 0.03
METAGGA = LAK
LEFG = True

       N       E                     dE             d eps       ncg     rms          rms(c)
DAV:   8     0.185275897464E+03    0.30919E-04   -0.34552E-05  3195   0.271E-02    0.232E-02
DAV:   9     0.185275904160E+03    0.66959E-05   -0.12547E-05  2370   0.954E-03    0.130E-02
DAV:  10     0.185275903574E+03   -0.58554E-06   -0.16990E-06  2040   0.557E-03
   1 F= 0.18527590E+03 E0= 0.18527590E+03  d E =-.136798E-12

Electric field gradients (V/A^2)
---------------------------------------------------------------------
 ion       V_xx      V_yy      V_zz      V_xy      V_xz      V_yz
---------------------------------------------------------------------
   1      15.115   -13.184    -1.931   -10.273    -3.351    -9.459
   2      15.115   -13.184    -1.931   -10.273    -3.351    -9.459
   3      15.115   -13.184    -1.931    10.273    -3.351     9.459
   4      15.115   -13.184    -1.931    10.273    -3.351     9.459
   5       1.219    11.657   -12.875    14.896    -8.294     6.351
   6       1.219    11.657   -12.875    14.896    -8.294     6.351
   7       1.219    11.657   -12.875   -14.896    -8.294    -6.351
   8       1.219    11.657   -12.875   -14.896    -8.294    -6.351
   9       4.695    -2.427    -2.268     7.949     3.813     0.666
  10       4.695    -2.427    -2.268     7.949     3.813     0.666
  11       4.695    -2.427    -2.268    -7.949     3.813    -0.666
  12       4.695    -2.427    -2.268    -7.949     3.813    -0.666
  13       0.453    -7.281     6.827   -13.773     3.019     5.608
  14       0.453    -7.281     6.827   -13.773     3.019     5.608
  15       0.453    -7.281     6.827    13.773     3.019    -5.608
  16       0.453    -7.281     6.827    13.773     3.019    -5.608
  17      -6.691    -0.840     7.531    -4.663     5.448   -10.262
  18      -6.691    -0.840     7.531    -4.663     5.448   -10.262
  19      -6.691    -0.840     7.531     4.663     5.448    10.262
  20      -6.691    -0.840     7.531     4.663     5.448    10.262
  21      -0.338    13.047   -12.709   -10.793    -3.105     6.172
  22      -0.338    13.047   -12.709   -10.793    -3.105     6.172
  23      -0.338    13.047   -12.709    10.793    -3.105    -6.172
  24      -0.338    13.047   -12.709    10.793    -3.105    -6.172
  25     -21.476    -0.263    21.739    -1.970     0.093     3.741
  26     -21.476    -0.263    21.739    -1.970     0.093     3.741
  27     -21.476    -0.263    21.739     1.970     0.093    -3.741
  28     -21.476    -0.263    21.739     1.970     0.093    -3.741
  29     -22.779     9.323    13.456    -1.275     1.882    42.708
  30     -22.779     9.323    13.456    -1.275     1.882    42.708
  31     -22.779     9.323    13.456     1.275     1.882   -42.708
  32     -22.779     9.323    13.456     1.275     1.882   -42.708
```

At Sr2, atom 25 of the table, the tensor's principal values are -1.13, -24.05 and 25.18 V/Å². As 1 V/Å² is 10²⁰ V/m², Vzz = 2.518×10²¹ V/m², and η = |-0.113 − (-2.405)|/2.518 = 0.91. Its coupling is C_Q = eQVzz/h = 0.02418 × (305) × (2.518) = 18.569 MHz.

| Site | Atoms | Vzz (10²¹ V/m²) | η |
| --- | --- | --- | --- |
| Cl1 | 4 | -2.041 ± 0.122 | 0.89 ± 0.18 |
| Cl2 | 4 | -2.276 ± 0.053 | 0.93 ± 0.02 |
| Cl3 | 4 | +1.059 ± 0.023 | 0.62 ± 0.14 |
| Cl4 | 4 | -2.080 ± 0.156 | 0.15 ± 0.02 |
| Cl5 | 4 | +1.845 ± 0.184 | 0.17 ± 0.05 |
| Sr1 | 4 | +2.267 ± 0.218 | 0.41 ± 0.03 |
| Sr2 | 4 | +2.518 ± 0.282 | 0.91 ± 0.03 |
| Cs1 | 4 | +4.937 ± 0.478 | 0.18 ± <0.01 |

| Site | Nucleus | C_Q (MHz) | Lines with no applied or hyperfine field (MHz) |
| --- | --- | --- | --- |
| Cl1 | ³⁵Cl | +4.03 ± 0.24 | 2.26 |
| Cl2 | ³⁵Cl | +4.50 ± 0.10 | 2.55 |
| Cl3 | ³⁵Cl | -2.09 ± 0.05 | 1.11 |
| Cl4 | ³⁵Cl | +4.11 ± 0.31 | 2.06 |
| Cl5 | ³⁵Cl | -3.64 ± 0.36 | 1.83 |
| Sr1 | ⁸⁷Sr | +16.72 ± 1.61 | 1.35, 1.29, 2.02, 2.75 |
| Sr2 | ⁸⁷Sr | +18.57 ± 2.08 | 2.65, 1.80, 1.97, 2.88 |
| Cs1 | ¹³³Cs | -0.409 ± 0.040 | 0.033, 0.058, 0.087 |

## Pictures

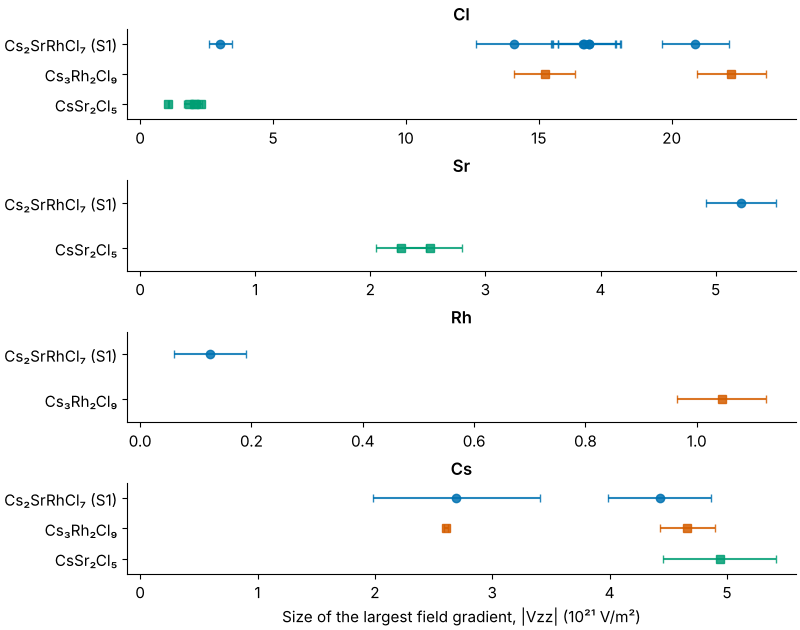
The size of the largest principal field gradient, |Vzz|, at each site of Cs2SrRhCl7 (S1), as circles, and of its competing phases, as squares, in VASP's r²SCAN. A bar is the change to LAK. Each element has its own scale.

## Wall times

Each is the whole time from the start to the converged result. Like runs can differ several times over from one machine to another.

```
VASP, r²SCAN, field gradients, Cs2SrRhCl7 (S1), 22 atoms, 600 eV, 4×3×2 k-points: 4.4 min on 16 virtual CPU cores (AMD EPYC)
VASP, LAK, field gradients, Cs2SrRhCl7 (S1), 22 atoms, 600 eV, 4×3×2 k-points: 4.0 min on 16 virtual CPU cores (AMD EPYC)
VASP, r²SCAN, field gradients, Cs3Rh2Cl9, 28 atoms, 600 eV, 4×4×2 k-points: 4.8 min on 60 virtual CPU cores (Intel(R) Xeon(R) Processor)
VASP, LAK, field gradients, Cs3Rh2Cl9, 28 atoms, 600 eV, 4×4×2 k-points: 2.8 min on 60 virtual CPU cores (Intel(R) Xeon(R) Processor)
VASP, r²SCAN, field gradients, CsSr2Cl5, 32 atoms, 600 eV, 3×3×2 k-points: 6.4 min on 60 virtual CPU cores (Intel(R) Xeon(R) Processor)
VASP, LAK, field gradients, CsSr2Cl5, 32 atoms, 600 eV, 3×3×2 k-points: 3.6 min on 60 virtual CPU cores (Intel(R) Xeon(R) Processor)
```

Further known sources of error: the PAW files or their frozen cores.
